# The orderings of Cs8Na8LiGaCuAgCl20 on framework F2

The nominal charges in Cs8Na8LiGaCuAgCl20 are Cs +1, Na +1, Li +1, Ga +1, Cu +1, Ag +1 and Cl -1. This lists ways in which its elements can be arranged on one framework, each relaxed, atoms and cell together. These energies come from a learned interatomic potential, not from DFT, and are for static structures at zero pressure.

Framework F2 was taken from state S4. In its cell of 40 atoms, Li, Na, Cu, Ga and Ag share sites, which gives 11880 arrangements. With the shared sites taken as alike it has space group P1, and 1 symmetry operations map the cell on itself. 879 distinct ones were relaxed. A lattice cluster expansion proposed most of them, by importance sampling, but every energy is the potential's own. In 279 the atoms left the framework as they relaxed.

The mean cell, in Å and degrees: a 9.415, b 9.949, c 13.432, α 80.7, β 74.7, γ 89.6
Its other atoms, in fractional coordinates:
Cs 0.745 0.401 0.017
Cs 0.240 0.332 0.744
Cs 0.717 0.657 0.260
Cs 0.223 0.558 0.013
Cs 0.771 0.918 0.507
Cs 0.257 0.795 0.264
Cs 0.767 0.157 0.762
Cs 0.256 0.109 0.485
Cl 0.911 0.486 0.740
Cl 0.070 0.240 0.996
Cl 0.316 0.675 0.741
Cl 0.499 0.361 0.878
Cl 0.678 0.047 0.033
Cl 0.908 0.717 0.984
Cl 0.030 0.541 0.294
Cl 0.314 0.922 0.969
Cl 0.497 0.623 0.110
Cl 0.698 0.291 0.290
Cl 0.923 0.950 0.230
Cl 0.096 0.779 0.529
Cl 0.323 0.152 0.211
Cl 0.505 0.885 0.385
Cl 0.680 0.572 0.540
Cl 0.913 0.242 0.508
Cl 0.091 0.001 0.759
Cl 0.318 0.458 0.485
Cl 0.497 0.112 0.639
Cl 0.687 0.814 0.775
The shared sites:
1 0.635 0.572 0.738
2 0.419 0.136 0.007
3 0.012 0.969 0.974
4 0.642 0.802 0.969
5 0.097 0.124 0.158
6 0.956 0.306 0.316
7 0.638 0.067 0.229
8 0.362 0.688 0.540
9 0.004 0.517 0.519
10 0.609 0.338 0.495
11 0.362 0.911 0.773
12 0.000 0.743 0.752

Each line gives the elements on the shared sites in that order, the space group before relaxing if it isn't P1, the number of arrangements that symmetry makes the same as this one, the relaxed volume in Å³/atom, and the energy in meV per atom above the lowest state of Cs8Na8LiGaCuAgCl20 that the search found. These are the 100 lowest of the 879, in no order.

Na Na Na Li Ag Ga Cu Na Na Na Na Na, ×1, 29.41, +6.0
Na Na Na Na Ga Cu Na Li Na Ag Na Na, ×1, 29.30, +4.3
Na Na Na Na Cu Ga Ag Na Na Li Na Na, ×1, 29.18, +4.5
Na Na Na Ag Cu Ga Na Na Na Na Li Na, ×1, 29.36, +3.7
Na Cu Na Na Ag Ga Na Na Na Li Na Na, ×1, 29.23, +3.5
Li Na Na Na Ag Ga Na Na Na Cu Na Na, ×1, 29.32, +6.8
Ag Li Na Na Cu Ga Na Na Na Na Na Na, ×1, 29.23, +4.2
Na Cu Na Na Ga Ag Li Na Na Na Na Na, ×1, 29.18, +6.0
Na Cu Na Na Ag Ga Na Na Na Na Li Na, ×1, 29.25, +5.7
Na Na Na Li Cu Ga Ag Na Na Na Na Na, ×1, 29.25, +3.4
Na Li Na Na Ag Ga Na Cu Na Na Na Na, ×1, 29.20, +6.5
Na Na Na Na Cu Ga Na Li Na Na Ag Na, ×1, 29.30, +4.6
Na Na Na Na Ag Ga Cu Na Na Li Na Na, ×1, 29.43, +5.4
Na Cu Na Ag Ga Na Li Na Na Na Na Na, ×1, 28.89, +5.2, left the framework
Na Ag Na Na Cu Ga Na Li Na Na Na Na, ×1, 29.19, +2.6
Na Li Na Na Ga Ag Cu Na Na Na Na Na, ×1, 29.24, +3.8
Na Cu Na Li Ag Ga Na Na Na Na Na Na, ×1, 29.16, 0.0
Na Na Na Na Cu Ga Ag Na Na Na Li Na, ×1, 29.28, +4.7
Na Na Na Ag Cu Ga Na Na Na Li Na Na, ×1, 29.27, +3.4
Na Na Na Na Na Cu Na Ag Ga Li Na Na, ×1, 29.56, +5.7, left the framework
Na Na Na Na Ga Cu Na Na Na Ag Li Na, ×1, 29.42, +6.6
Na Na Na Ag Cu Ga Na Li Na Na Na Na, ×1, 29.25, +2.7
Na Ag Na Na Cu Ga Na Na Na Li Na Na, ×1, 29.22, +2.5
Na Na Na Na Cu Ga Na Na Na Li Ag Na, ×1, 29.27, +5.2
Na Na Na Na Ag Ga Cu Li Na Na Na Na, ×1, 29.48, +5.4
Na Na Na Li Ga Cu Na Na Na Ag Na Na, ×1, 29.37, +4.4
Na Ag Na Li Cu Ga Na Na Na Na Na Na, ×1, 29.27, +0.5
Na Cu Na Na Ag Ga Na Li Na Na Na Na, ×1, 29.11, +4.7
Na Li Na Na Ga Cu Na Ag Na Na Na Na, ×1, 29.31, +4.4
Na Na Na Na Cu Ga Ag Li Na Na Na Na, ×1, 29.13, +3.9
Na Na Na Na Ga Cu Li Ag Na Na Na Na, ×1, 29.22, +6.4
Na Na Na Li Cu Ga Na Na Na Na Ag Na, ×1, 29.36, +3.3
Na Na Na Li Cu Ga Na Na Na Ag Na Na, ×1, 29.28, +1.9
Na Na Na Ag Ga Cu Na Li Na Na Na Na, ×1, 29.31, +5.0
Na Na Na Na Cu Ga Na Na Na Ag Li Na, ×1, 29.31, +4.0
Na Ag Na Na Ga Cu Na Na Na Li Na Na, ×1, 29.38, +5.4
Na Li Na Na Ag Ga Na Na Na Cu Na Na, ×1, 29.24, +3.5
Na Na Na Na Ga Cu Ag Li Na Na Na Na, ×1, 29.20, +3.9
Na Ag Na Na Ga Cu Na Na Na Na Li Na, ×1, 29.45, +5.1
Na Ag Na Li Ga Cu Na Na Na Na Na Na, ×1, 29.37, +2.1
Na Li Na Na Cu Ga Na Ag Na Na Na Na, ×1, 29.23, +3.0
Na Na Na Na Cu Ga Na Li Ag Na Na Na, ×1, 29.27, +6.4
Na Na Na Na Ga Ag Na Li Na Cu Na Na, ×1, 29.68, +6.4
Ag Li Na Na Ga Cu Na Na Na Na Na Na, ×1, 29.32, +5.7
Na Li Na Cu Ag Ga Na Na Na Na Na Na, ×1, 29.26, +2.1
Na Na Na Na Ga Cu Ag Na Na Li Na Na, ×1, 29.28, +5.5
Na Na Na Na Cu Ga Na Li Na Ag Na Na, ×1, 29.21, +1.3
Na Ag Na Na Ga Cu Na Li Na Na Na Na, ×1, 29.28, +4.6
Na Li Ag Na Cu Ga Na Na Na Na Na Na, ×1, 29.31, +6.3
Na Na Na Li Cu Ga Na Na Ag Na Na Na, ×1, 29.31, +7.2
Na Na Na Ag Ga Cu Na Na Na Li Na Na, ×1, 29.40, +6.7
Na Na Na Na Ga Cu Ag Na Na Na Li Na, ×1, 29.35, +4.2
Na Na Na Li Ga Cu Ag Na Na Na Na Na, ×1, 29.29, +2.9
Na Na Na Na Ga Cu Na Li Na Na Ag Na, ×1, 29.36, +6.9
Na Li Na Na Ga Cu Na Na Na Na Ag Na, ×1, 29.39, +4.8
Na Ag Na Na Ga Cu Li Na Na Na Na Na, ×1, 29.23, +4.5
Li Na Na Ag Cu Ga Na Na Na Na Na Na, ×1, 29.27, +4.4
Na Na Na Na Cu Ga Na Ag Na Na Li Na, ×1, 29.33, +4.7
Na Na Na Li Ag Ga Na Na Na Cu Na Na, ×1, 29.28, +4.8
Na Na Na Na Ga Cu Li Na Na Na Ag Na, ×1, 29.30, +6.6
Na Na Na Li Cu Ga Na Ag Na Na Na Na, ×1, 29.30, +2.7
Li Cu Na Na Ag Ga Na Na Na Na Na Na, ×1, 29.12, +6.3
Na Li Na Na Cu Ga Na Na Na Ag Na Na, ×1, 29.23, +0.6
Na Na Na Cu Ag Ga Na Li Na Na Na Na, ×1, 29.22, +4.9
Ag Na Na Na Ga Cu Na Li Na Na Na Na, ×1, 29.32, +6.8
Li Na Na Na Cu Ga Ag Na Na Na Na Na, ×1, 29.18, +5.2
Na Li Na Na Cu Ga Na Na Ag Na Na Na, ×1, 29.26, +7.0
Na Na Ag Li Cu Ga Na Na Na Na Na Na, ×1, 29.34, +6.8
Na Na Na Cu Ag Ga Na Na Na Li Na Na, ×1, 29.30, +5.7
Na Na Na Na Ag Ga Na Li Na Cu Na Na, ×1, 29.33, +3.1
Na Li Na Na Ga Cu Ag Na Na Na Na Na, ×1, 29.26, +1.5
Na Na Na Cu Ag Ga Na Na Na Na Li Na, ×1, 29.36, +5.9
Na Li Na Ag Ga Cu Na Na Na Na Na Na, ×1, 29.36, +2.8
Na Li Na Na Na Ag Cu Na Na Na Na Ga, ×1, 28.96, +6.4, left the framework
Li Ag Na Na Cu Ga Na Na Na Na Na Na, ×1, 29.22, +4.1
Na Na Na Ag Ga Cu Li Na Na Na Na Na, ×1, 29.23, +5.5
Na Cu Na Na Ag Ga Li Na Na Na Na Na, ×1, 29.22, +5.2
Na Na Na Li Ag Ga Na Cu Na Na Na Na, ×1, 29.24, +5.5
Na Na Na Na Ga Ag Cu Na Na Na Li Na, ×1, 29.34, +7.1
Na Li Na Na Cu Ga Ag Na Na Na Na Na, ×1, 29.22, +2.3
Li Na Na Na Cu Ga Na Na Na Ag Na Na, ×1, 29.23, +3.8
Na Cu Na Li Ga Na Ag Na Na Na Na Na, ×1, 28.88, +3.9, left the framework
Na Cu Na Li Ga Ag Na Na Na Na Na Na, ×1, 29.36, +4.2
Li Ag Na Na Ga Cu Na Na Na Na Na Na, ×1, 29.34, +6.2
Na Na Na Na Ag Ga Na Cu Na Li Na Na, ×1, 29.29, +5.7
Na Li Na Na Ag Ga Cu Na Na Na Na Na, ×1, 29.37, +2.7
Na Na Na Ag Cu Ga Li Na Na Na Na Na, ×1, 29.27, +6.6
Ag Na Na Na Cu Ga Na Na Na Na Li Na, ×1, 29.36, +5.0
Li Na Na Na Ga Cu Na Na Na Na Ag Na, ×1, 29.43, +7.3
Ag Na Na Li Cu Ga Na Na Na Na Na Na, ×1, 29.33, +4.1
Na Li Na Ag Cu Ga Na Na Na Na Na Na, ×1, 29.28, +1.2
Na Na Na Li Ga Cu Na Ag Na Na Na Na, ×1, 29.37, +4.6
Na Li Na Na Cu Ga Na Na Na Na Ag Na, ×1, 29.30, +3.7
Na Ag Na Na Cu Ga Li Na Na Na Na Na, ×1, 29.14, +5.0
Na Na Na Na Ga Cu Na Ag Na Na Li Na, ×1, 29.43, +6.5
Li Na Na Ag Ga Cu Na Na Na Na Na Na, ×1, 29.36, +6.9
Ag Na Na Na Cu Ga Na Li Na Na Na Na, ×1, 29.25, +4.2
Na Na Na Na Ga Cu Li Na Na Ag Na Na, ×1, 29.21, +6.2
Li Na Na Na Ga Cu Ag Na Na Na Na Na, ×1, 29.23, +5.3
Na Li Na Na Ga Cu Na Na Na Ag Na Na, ×1, 29.33, +3.3

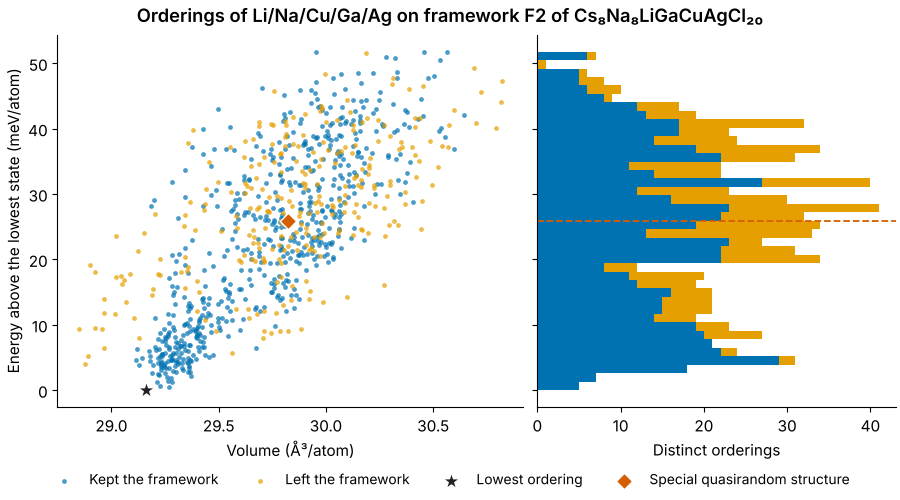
A sample of 879 orderings of Li/Na/Cu/Ga/Ag in the 40-atom cell of framework F2, weighted towards low energies, lies from 0.0 to +51.8 meV/atom once relaxed. The special quasirandom structure lies at +25.9. In 279 the atoms left the framework.
